# Inelastic neutron scattering: Zn3Ag2As2O9, polymorph S1

The nominal charges in Zn3Ag2As2O9 are Zn +2, Ag +1, As +5 and O -2.

The phonons here are calculated in the learned interatomic potential that was used for the structure search.

A neutron that creates a phonon loses that phonon's energy, so the scattering at each momentum transfer Q maps the spectrum. For one mode of angular frequency ω and eigenvector e, the strength is |Σ b·exp(−Q·U·Q/2)·(Q·e)/√m|²·(n + 1)·ħ/(2ω). Σ runs over the primitive cell's N atoms, b is the natural element's coherent scattering length in pymatgen's table, U the atom's mean square displacement, m its mass and n the mode's occupation. The dynamical matrix is taken at Q with the atoms' positions in its phases, so e already holds the phase factor through which the atoms interfere. S(Q, E) is the sum of the strengths in an energy bin, averaged over the directions of Q, and divided by N and by the bin's width. Modes under 0.1 THz are left out.

Polymorph S1's values are those of ordering S1 (P1, 16 atoms) alone. It stands for 100% of the weight at 300 K, which is its own and that of any other orderings that weren't calculated and are assigned to it. It is periodic, so disorder among the sites isn't included.

## Polymorph S1

The phonons are the learned potential's, from a supercell of 3040 atoms. In each of 40 shells of Q, 0.25 1/Å thick, 100 vectors were drawn at random. The table gives S(Q, E) in thousandths of fm² per meV and atom, averaged over ranges of Q in 1/Å. Empty rows are skipped. Below the optical modes the scattering comes from few of the vectors, and is the least sure. Warming fills the low modes, but its thermal factor also weakens every one-phonon line, so the warm spectrum can lie under the cold one at high energies.

| Energy (meV) | 20 K, Q 0 to 2 | 20 K, Q 2 to 4 | 20 K, Q 4 to 6 | 20 K, Q 6 to 8 | 20 K, Q 8 to 10 | 300 K, Q 2 to 10 |
| --- | --- | --- | --- | --- | --- | --- |
| 0.0 to 2.6 | 0.2 | 4.1 | 20.2 | 32.5 | 29.7 | 143.2 |
| 2.6 to 5.3 | 1.0 | 22.3 | 58.8 | 103.0 | 162.4 | 288.9 |
| 5.3 to 7.9 | 2.0 | 34.8 | 92.3 | 162.4 | 230.4 | 311.9 |
| 7.9 to 10.5 | 1.5 | 21.8 | 60.2 | 100.3 | 154.8 | 168.1 |
| 10.5 to 13.2 | 2.5 | 24.1 | 65.7 | 120.2 | 165.9 | 159.0 |
| 13.2 to 15.8 | 2.3 | 24.0 | 62.4 | 120.1 | 168.8 | 138.7 |
| 15.8 to 18.4 | 2.0 | 20.5 | 53.3 | 99.9 | 146.1 | 104.9 |
| 18.4 to 21.1 | 2.0 | 18.0 | 49.6 | 87.2 | 126.1 | 84.8 |
| 21.1 to 23.7 | 1.8 | 14.3 | 38.6 | 69.9 | 102.0 | 62.1 |
| 23.7 to 26.4 | 2.2 | 15.6 | 44.0 | 69.5 | 105.5 | 61.9 |
| 26.4 to 29.0 | 1.4 | 9.4 | 25.4 | 44.7 | 69.7 | 37.1 |
| 29.0 to 31.6 | 1.4 | 10.5 | 27.9 | 50.7 | 72.7 | 38.4 |
| 31.6 to 34.3 | 1.1 | 8.7 | 25.4 | 41.4 | 64.8 | 31.9 |
| 34.3 to 36.9 | 0.8 | 5.9 | 15.6 | 26.3 | 41.4 | 19.5 |
| 36.9 to 39.5 | 1.6 | 12.3 | 32.8 | 56.1 | 83.0 | 38.1 |
| 39.5 to 42.2 | 0.8 | 5.6 | 15.9 | 27.1 | 38.7 | 17.7 |
| 42.2 to 44.8 | 0.3 | 1.9 | 4.2 | 7.2 | 10.8 | 4.8 |
| 44.8 to 47.4 | 0.9 | 6.4 | 16.5 | 29.4 | 42.4 | 18.8 |
| 47.4 to 50.1 | 1.0 | 6.1 | 16.7 | 28.8 | 41.6 | 18.3 |
| 50.1 to 52.7 | 1.4 | 8.9 | 23.5 | 42.3 | 62.8 | 25.9 |
| 52.7 to 55.3 | 0.9 | 5.8 | 15.2 | 26.3 | 36.8 | 15.9 |
| 55.3 to 58.0 | 0.9 | 5.0 | 12.4 | 22.1 | 33.4 | 14.0 |
| 58.0 to 60.6 | 0.7 | 4.3 | 10.2 | 18.4 | 30.4 | 11.8 |
| 60.6 to 63.2 | 0.8 | 4.4 | 12.0 | 20.1 | 31.6 | 12.8 |
| 63.2 to 65.9 | 0.4 | 2.0 | 5.5 | 7.8 | 11.7 | 5.3 |
| 65.9 to 68.5 | 0.6 | 3.1 | 7.6 | 13.5 | 22.5 | 9.0 |
| 68.5 to 71.2 | 0.9 | 4.3 | 11.2 | 18.2 | 30.7 | 12.2 |
| 79.1 to 81.7 | 0.4 | 2.0 | 5.4 | 9.8 | 15.5 | 6.3 |
| 81.7 to 84.3 | 0.3 | 1.3 | 3.9 | 7.0 | 10.5 | 4.3 |
| 94.9 to 97.5 | 0.3 | 3.4 | 7.6 | 13.8 | 21.1 | 8.7 |
| 97.5 to 100.1 | 0.4 | 2.9 | 6.8 | 14.6 | 19.5 | 8.1 |
| 100.1 to 102.8 | 0.7 | 4.0 | 8.5 | 17.1 | 24.6 | 9.8 |
| 102.8 to 105.4 | 1.1 | 5.3 | 12.8 | 24.0 | 34.8 | 13.8 |
| 105.4 to 108.0 | 0.8 | 4.0 | 8.8 | 18.1 | 25.7 | 10.1 |
| 108.0 to 110.7 | 0.2 | 1.1 | 2.9 | 5.6 | 8.7 | 3.2 |
| 110.7 to 113.3 | 0.1 | 0.8 | 1.9 | 4.0 | 5.3 | 1.9 |
| 113.3 to 116.0 | 0.3 | 1.7 | 3.7 | 7.5 | 11.4 | 3.9 |
| 116.0 to 118.6 | 0.0 | 0.1 | 0.2 | 0.4 | 0.5 | 0.2 |

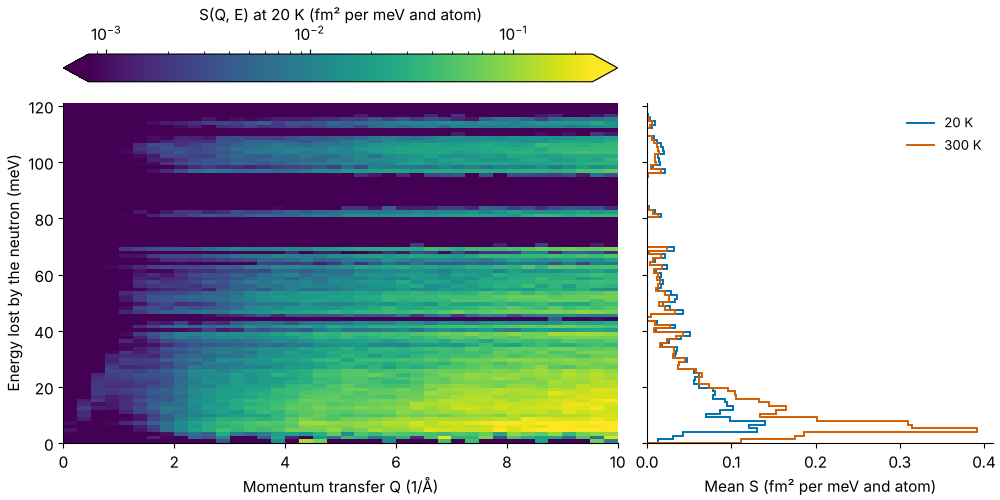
The coherent one-phonon scattering by a powder of S1 at 20 K (left, on a logarithmic scale), and its mean over Q from 2 to 10 1/Å at two temperatures (right). The speckle comes from sampling 100 vectors in each shell of Q.

These are the peaks of the mean spectrum at 20 K. A peak is a bin, 1.32 meV wide, that stands over three combined standard errors above the dip between it and any higher one. The search starts after the first bin that lies wholly above 0.1 THz, and at most the ten highest are listed.

| Energy (meV) | THz | S (fm² per meV and atom) | Standard error of S over ten batches of directions |
| --- | --- | --- | --- |
| 7.2 | 1.75 | 0.1395 | ±0.0028 |
| 12.5 | 3.03 | 0.1015 | ±0.0020 |
| 29.6 | 7.17 | 0.0477 | ±0.0014 |
| 38.9 | 9.40 | 0.0515 | ±0.0008 |
| 41.5 | 10.04 | 0.0332 | ±0.0009 |
| 46.8 | 11.31 | 0.0421 | ±0.0005 |
| 52.0 | 12.58 | 0.0354 | ±0.0009 |
| 62.6 | 15.13 | 0.0238 | ±0.0006 |
| 69.2 | 16.73 | 0.0319 | ±0.0005 |
| 96.8 | 23.42 | 0.0214 | ±0.0006 |

## Limits

As a test, six supercells were drawn from the harmonic phonons' own distribution of displacements, with zero-point motion. This is the rms force that the harmonic constants miss in them, as a share of the whole, at the first of 100, 300 and 600 K where it passes 40%. The test's supercell is smaller than the phonons', and has harmonic constants of its own. A large share need not shift an element's mean frequency much.

| T (K) | All atoms of S1 | O | Zn | As | Ag |
| --- | --- | --- | --- | --- | --- |
| 300 | 24% | 24% | 34% | 20% | 44% |

The bars cover the sampling alone. Incoherent scattering, absorption, scattering by several phonons and the modes' widths are left out, as is which Q and E an instrument can reach. For Ag in S1 44% of the rms force isn't harmonic at 300 K, so that element's motion is rough from there. No separate long-range electric term is added to the phonons, so the splitting of longitudinal from transverse optical modes is missing at Γ and rough near it.
